# Field gradients at the nuclei: ZrBClO3, polymorph S1

The nominal charges in ZrBClO3 are Zr +4, B +3, Cl -1 and O -2.

A nucleus with a spin above 1/2 isn't spherical, so its energy depends on its direction in the gradient of the electric field at its site. That gradient is a traceless tensor, zero at a cubic site, and comes mostly from the atom's own p and d electrons close to the nucleus. It is therefore a sensitive mark of how a site is bonded. Its principal values are ordered so that |Vxx| ≤ |Vyy| ≤ |Vzz|, and it is described by Vzz and the asymmetry η = |Vxx − Vyy|/|Vzz|. The sign of Vzz means little where η is near 1.

VASP finds the tensor from the all-electron density that the PAW method rebuilds inside each atom. The structures are held as they were relaxed in r²SCAN+rVV10, and the dispersion term, which hardly touches the density, is left out here. Each run is made in r²SCAN and again in LAK, a meta-GGA of another design, and the difference is the error bar. Each functional has its own zero of total energy, so the two energies can't be compared. The bar shows how far a value hangs on the functional, and leaves out the error of the structure, vibrations and spin–orbit coupling. Like atoms' values are averaged. A gradient under 0.005×10²¹ V/m² is within the numerical noise, and gets no η or coupling.

The coupling C_Q = eQVzz/h sets the levels of H = h C_Q [3Iz² − I(I + 1) + η(Ix² − Iy²)]/(4I(2I − 1)), whose transitions in no magnetic field are the lines of quadrupole resonance. Nuclear constants, which are inputs: ¹¹B, spin 3/2, Q = 40.59 mb; ¹⁷O, spin 5/2, Q = -25.6 mb; ³⁵Cl, spin 3/2, Q = -81.7 mb; ⁹¹Zr, spin 5/2, Q = -176 mb.

Polymorph S1 has the space group Pnma and 24 atoms in its cell.

They made up the lowest mixture of competing phases at 0 K in the learned potential of the structure search. DFT may favour another mixture, so a sample that split could hold other phases, with other spectra.

## ZrBClO3, polymorph S1

Within 0.02 Å its space group is Pnma, and its cell of 24 atoms has these vectors in Å, which fix x, y and z: a₁ = (0.0000, -6.3808, 0.0000); a₂ = (-7.2819, 0.0000, 0.0000); a₃ = (0.0000, 0.0000, -7.6926). Each atom's number in VASP's tables for this cell (a supercell has its own), its site and its fractional coordinates are:

```
  1 B1    0.25000 0.20483 0.84384
  2 B1    0.75000 0.29517 0.34384
  3 B1    0.25000 0.70483 0.65616
  4 B1    0.75000 0.79517 0.15616
  5 O1    0.92606 0.36297 0.42575
  6 O1    0.07394 0.63703 0.57425
  7 O2    0.75000 0.19917 0.19677
  8 O2    0.25000 0.80083 0.80323
  9 O1    0.07394 0.13703 0.92575
 10 O1    0.42606 0.63703 0.57425
 11 O1    0.57394 0.86297 0.07425
 12 O2    0.25000 0.30083 0.69677
 13 O1    0.42606 0.13703 0.92575
 14 O1    0.57394 0.36297 0.42575
 15 O1    0.92606 0.86297 0.07425
 16 O2    0.75000 0.69917 0.30323
 17 Cl1   0.25000 0.05894 0.34358
 18 Cl1   0.75000 0.44106 0.84358
 19 Cl1   0.75000 0.94106 0.65642
 20 Cl1   0.25000 0.55894 0.15642
 21 Zr1   0.75000 0.59521 0.53608
 22 Zr1   0.25000 0.90479 0.03608
 23 Zr1   0.25000 0.40479 0.46392
 24 Zr1   0.75000 0.09521 0.96392
```

| Site | Atoms in the cell | Neighbours (within 1.2 times either atom's nearest, as they are or scaled by covalent radii, with no atom but hydrogen between; a cation among anions lists only those) |
| --- | --- | --- |
| B1 | 4 | 3 O at 1.33–1.38 Å |
| O1 | 8 | 1 B at 1.38 Å; 2 Zr at 2.11–2.20 Å; 1 Cl at 3.09 Å |
| O2 | 4 | 1 B at 1.33 Å; 1 Zr at 1.94 Å |
| Cl1 | 4 | 2 Zr at 2.62–2.68 Å; 2 O at 3.09 Å |
| Zr1 | 4 | 5 O at 1.94–2.20 Å; 2 Cl at 2.62–2.68 Å |

The main run is in r²SCAN, on a 4×3×3 mesh of k-points. Its settings, its last cycles and its gradients are:

```
ENCUT = 600
LASPH = True
EDIFF = 4.8e-06
ISMEAR = 0
SIGMA = 0.03
METAGGA = R2SCAN
LEFG = True

       N       E                     dE             d eps       ncg     rms          rms(c)
DAV:   7    -0.293704811649E+03   -0.80717E-06   -0.11081E-04  3720   0.582E-02    0.302E-02
DAV:   8    -0.293704797134E+03    0.14514E-04   -0.39993E-05  3416   0.525E-02    0.782E-03
DAV:   9    -0.293704797398E+03   -0.26380E-06   -0.79702E-06  1976   0.158E-02
   1 F= -.29370480E+03 E0= -.29370480E+03  d E =-.492275E-21

Electric field gradients (V/A^2)
---------------------------------------------------------------------
 ion       V_xx      V_yy      V_zz      V_xy      V_xz      V_yz
---------------------------------------------------------------------
   1      14.628   -11.235    -3.393    -0.000    19.663    -0.000
   2      14.628   -11.235    -3.393     0.000   -19.663     0.000
   3      14.628   -11.235    -3.393     0.000   -19.663     0.000
   4      14.628   -11.235    -3.393     0.000    19.663    -0.000
   5      -1.715    25.388   -23.673    17.698    12.016    34.228
   6      -1.715    25.388   -23.673    17.698    12.016    34.228
   7      11.310   -58.695    47.384    -0.000    23.710    -0.000
   8      11.310   -58.695    47.384    -0.000    23.710    -0.000
   9      -1.715    25.388   -23.673    17.698   -12.016   -34.228
  10      -1.715    25.388   -23.673   -17.698    12.016   -34.228
  11      -1.715    25.388   -23.673   -17.698   -12.016    34.228
  12      11.310   -58.695    47.384    -0.000   -23.710    -0.000
  13      -1.715    25.388   -23.673   -17.698   -12.016    34.228
  14      -1.715    25.388   -23.673   -17.698    12.016   -34.228
  15      -1.715    25.388   -23.673    17.698   -12.016   -34.228
  16      11.310   -58.695    47.384    -0.000   -23.710     0.000
  17      55.944   -79.305    23.361    -0.000    43.583     0.000
  18      55.944   -79.305    23.361    -0.000   -43.583    -0.000
  19      55.944   -79.305    23.361    -0.000    43.583    -0.000
  20      55.944   -79.305    23.361     0.000   -43.583    -0.000
  21      96.282  -107.152    10.870    -0.000    35.015     0.000
  22      96.282  -107.152    10.870    -0.000   -35.015     0.000
  23      96.282  -107.152    10.870    -0.000    35.015     0.000
  24      96.282  -107.152    10.870     0.000   -35.015    -0.000
```

For an error bar it is repeated in LAK, on a 4×3×3 mesh of k-points. Its settings, its last cycles and its gradients are:

```
ENCUT = 600
LASPH = True
EDIFF = 4.8e-06
ISMEAR = 0
SIGMA = 0.03
METAGGA = LAK
LEFG = True

       N       E                     dE             d eps       ncg     rms          rms(c)
DAV:   8    -0.977054776447E+02    0.81896E-04   -0.16879E-04  3616   0.121E-01    0.282E-02
DAV:   9    -0.977054621272E+02    0.15518E-04   -0.15774E-04  3560   0.629E-02    0.102E-02
DAV:  10    -0.977054629951E+02   -0.86791E-06   -0.49336E-06  1984   0.171E-02
   1 F= -.97705463E+02 E0= -.97705463E+02  d E =-.105804E-23

Electric field gradients (V/A^2)
---------------------------------------------------------------------
 ion       V_xx      V_yy      V_zz      V_xy      V_xz      V_yz
---------------------------------------------------------------------
   1      14.929   -11.566    -3.364     0.000    19.979    -0.000
   2      14.929   -11.566    -3.364     0.000   -19.979     0.000
   3      14.929   -11.566    -3.364     0.000   -19.979     0.000
   4      14.929   -11.566    -3.364     0.000    19.979    -0.000
   5      -2.642    25.201   -22.560    18.128    11.486    34.199
   6      -2.642    25.201   -22.560    18.128    11.486    34.199
   7      10.882   -57.970    47.089    -0.000    23.659    -0.000
   8      10.882   -57.970    47.089     0.000    23.659    -0.000
   9      -2.642    25.201   -22.560    18.128   -11.486   -34.199
  10      -2.642    25.201   -22.560   -18.128    11.486   -34.199
  11      -2.642    25.201   -22.560   -18.128   -11.486    34.199
  12      10.882   -57.970    47.089    -0.000   -23.659    -0.000
  13      -2.642    25.201   -22.560   -18.128   -11.486    34.199
  14      -2.642    25.201   -22.560   -18.128    11.486   -34.199
  15      -2.642    25.201   -22.560    18.128   -11.486   -34.199
  16      10.882   -57.970    47.089    -0.000   -23.659     0.000
  17      52.615   -74.526    21.911    -0.000    39.518     0.000
  18      52.615   -74.526    21.911    -0.000   -39.518    -0.000
  19      52.615   -74.526    21.911    -0.000    39.518     0.000
  20      52.615   -74.526    21.911     0.000   -39.518    -0.000
  21      95.860  -108.452    12.592    -0.000    32.968     0.000
  22      95.860  -108.452    12.592    -0.000   -32.968     0.000
  23      95.860  -108.452    12.592    -0.000    32.968     0.000
  24      95.860  -108.452    12.592     0.000   -32.968    -0.000
```

At Zr1, atom 21 of the table, the tensor's principal values are -1.65, -107.15 and 108.80 V/Å². As 1 V/Å² is 10²⁰ V/m², Vzz = 10.880×10²¹ V/m², and η = |-0.165 − (-10.715)|/10.880 = 0.97. Its coupling is C_Q = eQVzz/h = 0.02418 × (-176) × (10.880) = -46.302 MHz.

| Site | Atoms | Vzz (10²¹ V/m²) | η |
| --- | --- | --- | --- |
| B1 | 4 | +2.725 ± 0.051 | 0.18 ± 0.01 |
| O1 | 8 | +5.146 ± 0.003 | 0.61 ± 0.04 |
| O2 | 4 | +5.914 ± 0.036 | 0.99 ± 0.01 |
| Cl1 | 4 | +8.618 ± 0.652 | 0.84 ± 0.03 |
| Zr1 | 4 | +10.880 ± 0.035 | 0.97 ± 0.01 |

| Site | Nucleus | C_Q (MHz) | Lines with no applied or hyperfine field (MHz) |
| --- | --- | --- | --- |
| B1 | ¹¹B | +2.67 ± 0.05 | 1.34 |
| O1 | ¹⁷O | -3.19 ± <0.01 | 0.64, 0.90 |
| O2 | ¹⁷O | -3.66 ± 0.02 | 0.96, 0.97 |
| Cl1 | ³⁵Cl | -17.03 ± 1.29 | 9.46 |
| Zr1 | ⁹¹Zr | -46.3 ± 0.1 | 12.0, 12.3 |

## ZrCl4, a competing phase

Within 0.02 Å its space group is P2/c, and its cell of 10 atoms has these vectors in Å, which fix x, y and z: a₁ = (-2.0404, 0.0000, 5.8682); a₂ = (6.3053, 0.0000, 0.0079); a₃ = (0.0000, 7.3408, 0.0000). Each atom's number in VASP's tables for this cell (a supercell has its own), its site and its fractional coordinates are:

```
  1 Cl1   0.51406 0.24289 0.36839
  2 Cl2   0.99753 0.73094 0.89062
  3 Cl2   0.00247 0.26906 0.10938
  4 Cl1   0.48594 0.75711 0.63161
  5 Cl2   0.50247 0.26906 0.89062
  6 Cl1   0.01406 0.24289 0.63161
  7 Cl1   0.98594 0.75711 0.36839
  8 Cl2   0.49753 0.73094 0.10938
  9 Zr1   0.25000 0.50000 0.83285
 10 Zr1   0.75000 0.50000 0.16715
```

| Site | Atoms in the cell | Neighbours (within 1.2 times either atom's nearest, as they are or scaled by covalent radii, with no atom but hydrogen between; a cation among anions lists only those) |
| --- | --- | --- |
| Cl1 | 4 | 1 Zr at 2.32 Å |
| Cl2 | 4 | 2 Zr at 2.50–2.67 Å |
| Zr1 | 2 | 6 Cl at 2.32–2.67 Å |

The main run is in r²SCAN, on a 4×4×3 mesh of k-points. Its settings, its last cycles and its gradients are:

```
ENCUT = 600
LASPH = True
EDIFF = 2e-06
ISMEAR = 0
SIGMA = 0.03
METAGGA = R2SCAN
LEFG = True

       N       E                     dE             d eps       ncg     rms          rms(c)
DAV:   6    -0.118359954292E+03    0.16530E-04   -0.27614E-04  2416   0.777E-02    0.204E-02
DAV:   7    -0.118359947599E+03    0.66927E-05   -0.16294E-05  2360   0.297E-02    0.144E-02
DAV:   8    -0.118359947196E+03    0.40365E-06   -0.87269E-06  2052   0.139E-02
   1 F= -.11835995E+03 E0= -.11835995E+03  d E =-.137940E-15

Electric field gradients (V/A^2)
---------------------------------------------------------------------
 ion       V_xx      V_yy      V_zz      V_xy      V_xz      V_yz
---------------------------------------------------------------------
   1      -4.278     3.031     1.247   -18.208     4.183   -25.325
   2      11.364   -16.345     4.980   -15.641   -31.898   -46.416
   3      11.364   -16.345     4.980   -15.641   -31.898   -46.416
   4      -4.278     3.031     1.247   -18.208     4.183   -25.325
   5      11.364   -16.345     4.980    15.641   -31.898    46.416
   6      -4.278     3.031     1.247    18.208     4.183    25.325
   7      -4.278     3.031     1.247    18.208     4.183    25.325
   8      11.364   -16.345     4.980    15.641   -31.898    46.416
   9      -6.385    12.478    -6.093    -0.000   -29.040     0.000
  10      -6.385    12.478    -6.093     0.000   -29.040    -0.000
```

For an error bar it is repeated in LAK, on a 4×4×3 mesh of k-points. Its settings, its last cycles and its gradients are:

```
ENCUT = 600
LASPH = True
EDIFF = 2e-06
ISMEAR = 0
SIGMA = 0.03
METAGGA = LAK
LEFG = True

       N       E                     dE             d eps       ncg     rms          rms(c)
DAV:   7     0.114656527483E+02   -0.12272E-04   -0.77252E-05  2740   0.512E-02    0.244E-02
DAV:   8     0.114656634103E+02    0.10662E-04   -0.53747E-06  1838   0.201E-02    0.879E-03
DAV:   9     0.114656646563E+02    0.12460E-05   -0.64733E-06  1840   0.130E-02
   1 F= 0.11465665E+02 E0= 0.11465665E+02  d E =-.328606E-28

Electric field gradients (V/A^2)
---------------------------------------------------------------------
 ion       V_xx      V_yy      V_zz      V_xy      V_xz      V_yz
---------------------------------------------------------------------
   1      -4.497     3.207     1.290   -19.243     5.799   -26.373
   2      11.578   -16.004     4.425   -14.077   -31.163   -43.855
   3      11.578   -16.004     4.425   -14.077   -31.163   -43.855
   4      -4.497     3.207     1.290   -19.243     5.799   -26.373
   5      11.578   -16.004     4.425    14.077   -31.163    43.855
   6      -4.497     3.207     1.290    19.243     5.799    26.373
   7      -4.497     3.207     1.290    19.243     5.799    26.373
   8      11.578   -16.004     4.425    14.077   -31.163    43.855
   9      -7.371    12.912    -5.541    -0.000   -26.055     0.000
  10      -7.371    12.912    -5.541    -0.000   -26.055    -0.000
```

At Zr1, atom 9 of the table, the tensor's principal values are 12.48, 22.80 and -35.28 V/Å². As 1 V/Å² is 10²⁰ V/m², Vzz = -3.528×10²¹ V/m², and η = |1.248 − (2.280)|/3.528 = 0.29. Its coupling is C_Q = eQVzz/h = 0.02418 × (-176) × (-3.528) = 15.014 MHz.

| Site | Atoms | Vzz (10²¹ V/m²) | η |
| --- | --- | --- | --- |
| Cl1 | 4 | +3.439 ± 0.228 | 0.63 ± 0.07 |
| Cl2 | 4 | -6.685 ± 0.333 | 0.50 ± 0.02 |
| Zr1 | 2 | -3.528 ± 0.275 | 0.29 ± 0.09 |

| Site | Nucleus | C_Q (MHz) | Lines with no applied or hyperfine field (MHz) |
| --- | --- | --- | --- |
| Cl1 | ³⁵Cl | -6.79 ± 0.45 | 3.62 |
| Cl2 | ³⁵Cl | +13.21 ± 0.66 | 6.87 |
| Zr1 | ⁹¹Zr | +15.01 ± 1.17 | 2.45, 4.43 |

## ZrO2, a competing phase

Within 0.02 Å its space group is P21/c, and its cell of 12 atoms has these vectors in Å, which fix x, y and z: a₁ = (5.1310, 0.0000, 0.0053); a₂ = (0.0000, 5.2323, 0.0000); a₃ = (-0.8464, 0.0000, 5.2267). Each atom's number in VASP's tables for this cell (a supercell has its own), its site and its fractional coordinates are:

```
  1 O1    0.07326 0.15871 0.83742
  2 O1    0.07326 0.34129 0.33742
  3 O2    0.55186 0.25817 0.01978
  4 O2    0.44814 0.75817 0.48022
  5 O2    0.55186 0.24183 0.51978
  6 O2    0.44814 0.74183 0.98022
  7 O1    0.92674 0.65871 0.66258
  8 O1    0.92674 0.84129 0.16258
  9 Zr1   0.72344 0.95874 0.79006
 10 Zr1   0.72344 0.54126 0.29006
 11 Zr1   0.27656 0.45874 0.70994
 12 Zr1   0.27656 0.04126 0.20994
```

| Site | Atoms in the cell | Neighbours (within 1.2 times either atom's nearest, as they are or scaled by covalent radii, with no atom but hydrogen between; a cation among anions lists only those) |
| --- | --- | --- |
| O1 | 4 | 3 Zr at 2.06–2.17 Å; 1 O at 2.55 Å |
| O2 | 4 | 4 Zr at 2.15–2.25 Å; 1 O at 2.55 Å |
| Zr1 | 4 | 7 O at 2.06–2.25 Å |

The main run is in r²SCAN, on a 5×5×5 mesh of k-points. Its settings, its last cycles and its gradients are:

```
ENCUT = 600
LASPH = True
EDIFF = 2.4e-06
ISMEAR = 0
SIGMA = 0.03
METAGGA = R2SCAN
LEFG = True

       N       E                     dE             d eps       ncg     rms          rms(c)
DAV:   8    -0.191452078934E+03    0.13907E-04   -0.78080E-05  7124   0.520E-02    0.533E-03
DAV:   9    -0.191452074877E+03    0.40568E-05   -0.21736E-06  3588   0.165E-02    0.219E-03
DAV:  10    -0.191452075789E+03   -0.91214E-06   -0.16592E-06  3588   0.123E-02
   1 F= -.19145208E+03 E0= -.19145208E+03  d E =-.279580E-16

Electric field gradients (V/A^2)
---------------------------------------------------------------------
 ion       V_xx      V_yy      V_zz      V_xy      V_xz      V_yz
---------------------------------------------------------------------
   1      -3.619     0.063     3.556     7.751    -3.544    -4.731
   2      -3.619     0.063     3.556    -7.751    -3.544     4.731
   3       6.279     0.484    -6.762    -3.304    -6.599     5.969
   4       6.279     0.484    -6.762     3.304    -6.599    -5.969
   5       6.279     0.484    -6.762     3.304    -6.599    -5.969
   6       6.279     0.484    -6.762    -3.304    -6.599     5.969
   7      -3.619     0.063     3.556    -7.751    -3.544     4.731
   8      -3.619     0.063     3.556     7.751    -3.544    -4.731
   9      -6.626   -34.391    41.018    -4.483   -36.307     3.669
  10      -6.626   -34.391    41.018     4.483   -36.307    -3.669
  11      -6.626   -34.391    41.018     4.483   -36.307    -3.669
  12      -6.626   -34.391    41.018    -4.483   -36.307     3.669
```

For an error bar it is repeated in LAK, on a 5×5×5 mesh of k-points. Its settings, its last cycles and its gradients are:

```
ENCUT = 600
LASPH = True
EDIFF = 2.4e-06
ISMEAR = 0
SIGMA = 0.03
METAGGA = LAK
LEFG = True

       N       E                     dE             d eps       ncg     rms          rms(c)
DAV:   8    -0.277240591472E+02    0.36106E-03   -0.85663E-04  6996   0.198E-01    0.399E-02
DAV:   9    -0.277240270478E+02    0.32099E-04   -0.17604E-04  7932   0.906E-02    0.112E-02
DAV:  10    -0.277240282061E+02   -0.11582E-05   -0.89462E-06  4292   0.239E-02
   1 F= -.27724028E+02 E0= -.27724028E+02  d E =-.201237E-21

Electric field gradients (V/A^2)
---------------------------------------------------------------------
 ion       V_xx      V_yy      V_zz      V_xy      V_xz      V_yz
---------------------------------------------------------------------
   1      -3.461     0.335     3.126     8.050    -3.606    -4.127
   2      -3.461     0.335     3.126    -8.050    -3.606     4.127
   3       6.658     0.284    -6.942    -2.531    -6.403     5.452
   4       6.658     0.284    -6.942     2.531    -6.403    -5.452
   5       6.658     0.284    -6.942     2.531    -6.403    -5.452
   6       6.658     0.284    -6.942    -2.531    -6.403     5.452
   7      -3.461     0.335     3.126    -8.050    -3.606     4.127
   8      -3.461     0.335     3.126     8.050    -3.606    -4.127
   9      -5.913   -34.076    39.989    -4.251   -37.049     3.813
  10      -5.913   -34.076    39.989     4.251   -37.049    -3.813
  11      -5.913   -34.076    39.989     4.251   -37.049    -3.813
  12      -5.913   -34.076    39.989    -4.251   -37.049     3.813
```

At Zr1, atom 9 of the table, the tensor's principal values are -25.69, -35.23 and 60.92 V/Å². As 1 V/Å² is 10²⁰ V/m², Vzz = 6.092×10²¹ V/m², and η = |-2.569 − (-3.523)|/6.092 = 0.16. Its coupling is C_Q = eQVzz/h = 0.02418 × (-176) × (6.092) = -25.926 MHz.

| Site | Atoms | Vzz (10²¹ V/m²) | η |
| --- | --- | --- | --- |
| O1 | 4 | +1.093 ± 0.025 | 0.78 ± 0.06 |
| O2 | 4 | +1.177 ± 0.066 | 0.91 ± 0.09 |
| Zr1 | 4 | +6.092 ± <0.001 | 0.16 ± 0.01 |

| Site | Nucleus | C_Q (MHz) | Lines with no applied or hyperfine field (MHz) |
| --- | --- | --- | --- |
| O1 | ¹⁷O | -0.676 ± 0.015 | 0.154, 0.185 |
| O2 | ¹⁷O | -0.729 ± 0.041 | 0.182, 0.196 |
| Zr1 | ⁹¹Zr | -25.93 ± <0.01 | 3.99, 7.74 |

## Pictures

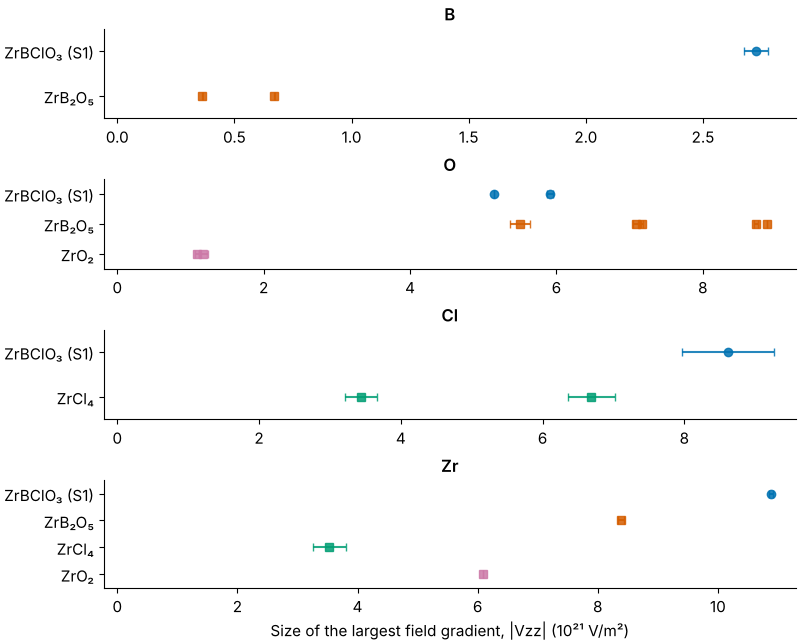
The size of the largest principal field gradient, |Vzz|, at each site of ZrBClO3 (S1), as circles, and of its competing phases, as squares, in VASP's r²SCAN. A bar is the change to LAK. Each element has its own scale.

## Wall times

Each is the whole time from the start to the converged result. Like runs can differ several times over from one machine to another.

```
VASP, r²SCAN, field gradients, ZrBClO3 (S1), 24 atoms, 600 eV, 4×3×3 k-points: 2.6 min on 16 virtual CPU cores (AMD EPYC)
VASP, LAK, field gradients, ZrBClO3 (S1), 24 atoms, 600 eV, 4×3×3 k-points: 3.6 min on 16 virtual CPU cores (AMD EPYC)
VASP, r²SCAN, field gradients, ZrCl4, 10 atoms, 600 eV, 4×4×3 k-points: 1.1 min on 16 virtual CPU cores (AMD EPYC)
VASP, LAK, field gradients, ZrCl4, 10 atoms, 600 eV, 4×4×3 k-points: 1.4 min on 16 virtual CPU cores (AMD EPYC)
VASP, r²SCAN, field gradients, ZrO2, 12 atoms, 600 eV, 5×5×5 k-points: 1.6 min on 16 virtual CPU cores (Intel(R) Xeon(R) Processor)
VASP, LAK, field gradients, ZrO2, 12 atoms, 600 eV, 5×5×5 k-points: 1.5 min on 16 virtual CPU cores (Intel(R) Xeon(R) Processor)
```

## Warnings and later runs

These are from the report's output for this calculation, and apply here too.

Warning: VASP freezes the atoms' inner shells, so their response is missing from its field gradients, and from their ±. In tests with a second program, our DFT code, freezing them usually left the gradients too large at B, often by more than such a ±. Any quadrupole coupling, splitting or resonance there would share that error.

Further known sources of error: the PAW files or their frozen cores.
